# Phonon polaritons: ZnSb12O19, polymorph S1

The nominal charges in ZnSb12O19 are Zn +2, Sb +3 and O -2.

The modes are from r²SCAN+rVV10, and the response to a field from r²SCAN, in our DFT code.

Light and a polar vibration of the same frequency mix into a phonon polariton. Its wave vector is k = 2πν√ε(ν), where ε(ν) is ε∞ plus each mode's S/(ν₀² − ν²). The strengths S follow from the Born charges and the modes, and are printed in the log of the infrared spectrum.

With ε∞ of 4.818, 4.749 and 4.614 along x, y and z, and without damping, these give the following. A dash marks a negative permittivity, at which no wave travels. Only the diagonal is used, which is approximate in a crystal of this low symmetry.

| cm⁻¹ | ε xx | ε yy | ε zz | k/2π along x, y, z's fields (cm⁻¹) |
| --- | --- | --- | --- | --- |
| 10.4 | 21.76 | 14.63 | 14.77 | 49 40 40 |
| 20.4 | 23.26 | 15.25 | 15.38 | 98 80 80 |
| 30.4 | 29.06 | 16.96 | 17.62 | 164 125 128 |
| 40.4 | 37.92 | 39.36 | 47.99 | 249 253 280 |
| 50.4 | 6.50 | 33.32 | 30.68 | 129 291 279 |
| 60.4 | 6.19 | 13.84 | 15.75 | 150 225 240 |
| 70.4 | 17.05 | 9.73 | 11.27 | 291 220 236 |
| 80.4 | 20.15 | 17.78 | 21.18 | 361 339 370 |
| 90.4 | 24.43 | 8.97 | 14.41 | 447 271 343 |
| 100.4 | 14.89 | 5.54 | 5.71 | 387 236 240 |
| 110.4 | 0.10 | 5.63 | 14.69 | 35 262 423 |
| 120.4 | 9.83 | 9.16 | 5.53 | 377 364 283 |
| 130.4 | -9.40 | -13.05 | 12.08 | – – 453 |
| 140.4 | 57.81 | 35.71 | 5.71 | 1068 839 336 |
| 150.4 | 24.30 | 17.70 | 12.83 | 741 633 539 |
| 160.4 | -108.19 | -2.04 | 7.85 | – – 449 |
| 170.4 | 814.96 | 52.98 | 27.72 | 4864 1240 897 |
| 180.4 | 9.39 | 8.35 | 17.97 | 553 521 765 |
| 190.4 | 12.91 | 6.41 | 12.26 | 684 482 667 |
| 200.4 | -8.55 | 8.15 | -55.05 | – 572 – |
| 210.4 | 15.15 | 8.19 | 29.99 | 819 602 1152 |
| 220.4 | 11.01 | 4.53 | 2.91 | 731 469 376 |
| 230.4 | 25.25 | 9.70 | 12.31 | 1158 718 808 |
| 240.4 | 8.93 | 12.25 | 6.18 | 719 841 598 |
| 250.4 | 15.56 | 10.44 | 14.81 | 988 809 964 |
| 260.4 | 18.00 | 12.54 | 9.88 | 1105 922 819 |
| 270.4 | 16.00 | 9.68 | 21.33 | 1082 841 1249 |
| 280.4 | -35.44 | 27.17 | 12.89 | – 1462 1007 |
| 290.4 | -8.73 | -1.77 | 3.01 | – – 504 |
| 300.4 | 9.75 | 5.15 | 24.85 | 938 682 1497 |
| 310.4 | 32.77 | 66.04 | 75.44 | 1777 2522 2696 |
| 320.4 | 17.75 | 13.26 | 39.82 | 1350 1167 2022 |
| 330.4 | -7.68 | 26.07 | -5.67 | – 1687 – |
| 340.4 | -1.38 | 50.14 | 4.99 | – 2410 760 |
| 350.4 | 6.02 | 4.67 | 17.57 | 860 758 1469 |
| 360.4 | -2.61 | -3.34 | -19.01 | – – – |
| 370.4 | 13.60 | 0.10 | 12.78 | 1366 116 1324 |
| 380.4 | -6.69 | 0.87 | 1.02 | – 354 385 |
| 390.4 | 26.45 | 14.26 | 202.67 | 2008 1474 5558 |
| 400.4 | -0.06 | 14.02 | 16.19 | – 1499 1611 |
| 410.4 | -12.88 | -19.76 | -29.70 | – – – |
| 420.4 | 4.39 | 5.44 | 0.57 | 880 981 318 |
| 430.4 | 8.84 | 6.70 | -2.33 | 1280 1114 – |
| 440.4 | 3.02 | -10.57 | 58.36 | 766 – 3364 |
| 450.4 | 2.08 | 2.35 | 0.83 | 649 691 411 |
| 460.4 | 5.73 | 4.72 | 3.60 | 1102 1000 873 |
| 470.4 | 5.11 | 5.30 | -0.11 | 1063 1083 – |
| 480.4 | -7.88 | -7.64 | -5.29 | – – – |
| 490.4 | 5.71 | 7.66 | 2.64 | 1172 1357 797 |
| 500.4 | 10.32 | 9.86 | 5.38 | 1608 1571 1161 |
| 510.4 | -51.12 | -18.48 | 1.50 | – – 626 |
| 520.4 | 14.08 | 1.66 | 4.87 | 1953 670 1149 |
| 530.4 | -23.32 | -1.28 | -9.73 | – – – |
| 540.4 | -8.81 | 6.08 | -3.70 | – 1332 – |
| 550.4 | -0.70 | 14.43 | 2.40 | – 2091 852 |
| 560.4 | -25.82 | -250.49 | -172.72 | – – – |
| 570.4 | 66.73 | 59.62 | 69.00 | 4659 4404 4738 |
| 580.4 | 1.78 | 13.21 | 3.32 | 775 2110 1057 |
| 590.4 | 1.90 | 15.55 | 8.30 | 813 2328 1701 |
| 600.4 | 2.97 | -0.78 | 2.94 | 1035 – 1029 |
| 610.4 | 2.24 | 0.90 | -9.99 | 914 578 – |
| 620.4 | 4.82 | 1.16 | 1.28 | 1362 667 702 |
| 630.4 | -1.78 | 2.73 | -2.10 | – 1042 – |
| 640.4 | 2.13 | 9.46 | 4.80 | 935 1970 1402 |
| 650.4 | 2.46 | 8.67 | 1.63 | 1019 1915 829 |
| 660.4 | -0.81 | -54.18 | 0.22 | – – 313 |
| 670.4 | -7.10 | -3.50 | -5.24 | – – – |
| 680.4 | 5.00 | 15.85 | -5.99 | 1521 2709 – |
| 690.4 | 0.80 | -3.11 | 0.54 | 617 – 509 |
| 700.4 | 0.82 | -6.26 | 1.34 | 634 – 812 |
| 710.4 | -8.33 | -1.08 | 2.85 | – – 1199 |
| 720.4 | 0.39 | 0.71 | 0.69 | 449 607 600 |
| 730.4 | 2.57 | 2.37 | 3.30 | 1171 1125 1326 |
| 740.4 | 5.77 | 11.38 | 2.16 | 1779 2498 1088 |
| 750.4 | -52.12 | -93.17 | 1.06 | – – 774 |
| 760.4 | -0.74 | 1.60 | 3.17 | – 960 1353 |
| 770.4 | -0.05 | -1.18 | 1.25 | – – 861 |
| 780.4 | 1.23 | 0.90 | 2.84 | 867 739 1316 |
| 790.4 | 1.59 | 0.96 | 1.68 | 998 775 1025 |
| 800.4 | 1.91 | 1.45 | 2.16 | 1106 964 1176 |
| 810.4 | 2.13 | 1.75 | 2.37 | 1183 1073 1248 |
| 820.4 | 2.30 | 1.98 | 2.52 | 1245 1155 1302 |
| 830.4 | 2.45 | 2.17 | 2.64 | 1300 1222 1348 |
| 840.4 | 2.57 | 2.32 | 2.74 | 1348 1281 1390 |
| 850.4 | 2.68 | 2.46 | 2.82 | 1393 1333 1429 |
| 860.4 | 2.78 | 2.58 | 2.90 | 1434 1381 1465 |
| 870.4 | 2.87 | 2.68 | 2.97 | 1474 1426 1500 |
| 880.4 | 2.95 | 2.78 | 3.03 | 1511 1468 1533 |
| 890.4 | 3.02 | 2.87 | 3.09 | 1547 1507 1566 |
| 900.4 | 3.09 | 2.94 | 3.15 | 1582 1545 1597 |
| 910.4 | 3.15 | 3.02 | 3.20 | 1616 1581 1628 |
| 920.4 | 3.21 | 3.08 | 3.24 | 1648 1616 1658 |
| 930.4 | 3.26 | 3.15 | 3.29 | 1680 1650 1687 |
| 940.4 | 3.31 | 3.20 | 3.33 | 1711 1683 1716 |
| 950.4 | 3.36 | 3.26 | 3.37 | 1742 1715 1744 |
| 960.4 | 3.40 | 3.31 | 3.41 | 1772 1747 1772 |
| 970.4 | 3.45 | 3.36 | 3.44 | 1802 1778 1800 |
| 980.4 | 3.49 | 3.40 | 3.47 | 1831 1808 1827 |

Where some of the whole tensor's principal values are negative and others positive the crystal is hyperbolic, and guides light on cones. These are the ranges over which the number of negative values stays the same, leaving out those narrower than 3 cm⁻¹:

| From (cm⁻¹) | To (cm⁻¹) | Signs |
| --- | --- | --- |
| 130 | 133 | one principal value negative |
| 200 | 203 | one principal value negative |
| 284 | 288 | one principal value negative |
| 289 | 292 | two negative |
| 292 | 295 | one principal value negative |
| 315 | 319 | one principal value negative |
| 326 | 334 | one principal value negative |
| 335 | 342 | one principal value negative |
| 342 | 346 | two negative |
| 346 | 352 | one principal value negative |
| 353 | 357 | one principal value negative |
| 359 | 365 | one principal value negative |
| 369 | 374 | one principal value negative |
| 379 | 387 | one principal value negative |
| 398 | 403 | one principal value negative |
| 403 | 407 | two negative |
| 410 | 414 | two negative |
| 416 | 420 | two negative |
| 427 | 432 | one principal value negative |
| 432 | 438 | one principal value negative |
| 441 | 444 | two negative |
| 447 | 452 | one principal value negative |
| 467 | 471 | one principal value negative |
| 473 | 477 | one principal value negative |
| 477 | 485 | one principal value negative |
| 486 | 502 | one principal value negative |
| 510 | 516 | one principal value negative |
| 517 | 521 | one principal value negative |
| 527 | 537 | two negative |
| 538 | 551 | two negative |
| 552 | 557 | one principal value negative |
| 557 | 560 | one principal value negative |
| 562 | 567 | one principal value negative |
| 573 | 576 | two negative |
| 581 | 587 | one principal value negative |
| 587 | 593 | one principal value negative |
| 594 | 607 | one principal value negative |
| 610 | 614 | one principal value negative |
| 616 | 620 | one principal value negative |
| 627 | 634 | one principal value negative |
| 635 | 639 | one principal value negative |
| 655 | 659 | one principal value negative |
| 660 | 668 | one principal value negative |
| 669 | 673 | two negative |
| 675 | 679 | one principal value negative |
| 680 | 686 | two negative |
| 688 | 698 | one principal value negative |
| 699 | 706 | one principal value negative |
| 709 | 714 | two negative |
| 732 | 736 | one principal value negative |
| 746 | 750 | one principal value negative |
| 750 | 757 | one principal value negative |
| 757 | 765 | one principal value negative |
| 765 | 778 | one principal value negative |
| 784 | 787 | one principal value negative |

A flat face binds a surface polariton near where ε rises through −1, and a small sphere resonates where it rises through −2. Taking each axis as if it were isotropic, and leaving out crossings that lie within 1 cm⁻¹ of a mode with strength along that axis:

| Axis | ε = −1 (cm⁻¹) | ε = −2 (cm⁻¹) |
| --- | --- | --- |
| x | 37, 44, 108, 133, 156, 161, 172, 175, 239, 293, 305, 313, 317, 332, 341, 344, 353, 361, 384, 400, 405, 412, 417, 428, 437, 449, 467, 474, 481, 512, 517, 537, 550, 569, 575, 589, 595, 617, 631, 636, 649, 656, 660, 672, 678, 685, 699, 752, 760, 768 | 37, 44, 133, 155, 161, 172, 175, 239, 293, 305, 313, 317, 332, 340, 344, 361, 383, 400, 404, 412, 428, 436, 448, 467, 474, 481, 512, 517, 536, 548, 569, 574, 588, 594, 630, 635, 649, 656, 660, 672, 677, 684, 699, 712, 751, 760, 767 |
| y | 99, 291, 336, 349, 356, 361, 377, 380, 398, 412, 444, 481, 520, 531, 558, 564, 576, 582, 600, 603, 619, 628, 673, 684, 692, 706, 711, 747, 754, 771 | 99, 290, 336, 349, 355, 361, 377, 379, 398, 411, 443, 519, 530, 558, 563, 575, 582, 599, 618, 628, 672, 683, 691, 704, 747, 753, 769 |
| z | 135, 203, 239, 274, 290, 305, 331, 338, 343, 353, 363, 380, 392, 399, 415, 420, 431, 445, 449, 460, 468, 470, 475, 481, 487, 519, 536, 543, 565, 568, 575, 597, 603, 612, 619, 632, 672, 683, 716, 767, 785 | 135, 202, 239, 274, 290, 305, 331, 337, 353, 363, 379, 392, 399, 415, 419, 431, 445, 448, 460, 468, 475, 481, 519, 535, 542, 564, 574, 596, 611, 618, 630, 672, 682, 716, 766 |

With a break of under 0.5 cm⁻¹ taken as none, the widest band in which ε is under −1 is 538.1–549.7 cm⁻¹ along x, 659.0–673.3 cm⁻¹ along y and 403.1–414.9 cm⁻¹ along z. Such a band can end within 1 cm⁻¹ of a mode, and so at a crossing that the table leaves out.

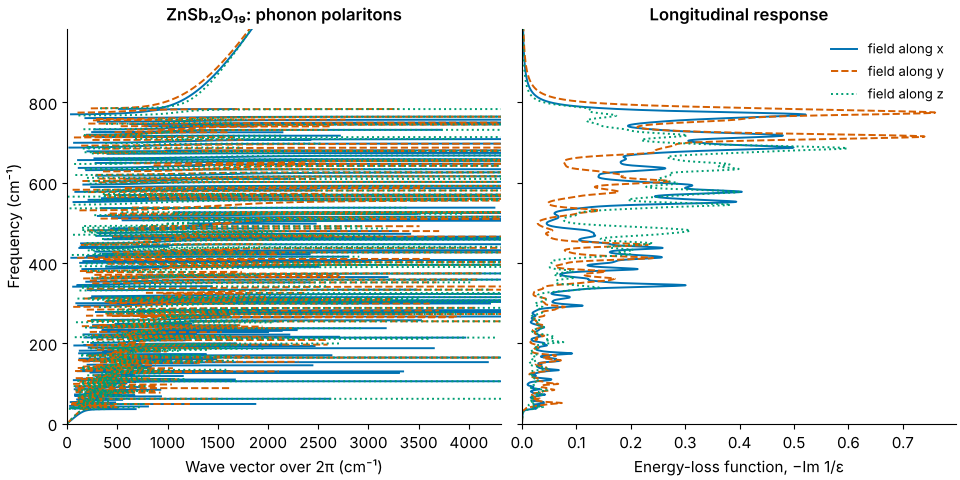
Left: the dispersion of light in polymorph S1 of ZnSb12O19, without damping, for a field along each Cartesian axis. No wave travels where a curve is missing. Right: the energy-loss function with the assumed widths, which peaks at the longitudinal frequencies.

The widest ranges over which it is hyperbolic without a break, on a grid with steps of 0.16 cm⁻¹, are 526–579, 655–706 and 326–357 cm⁻¹.
